# The orderings of Zn3Ag2As2O9 on framework F1

The nominal charges in Zn3Ag2As2O9 are Zn +2, Ag +1, As +5 and O -2. This lists ways in which its elements can be arranged on one framework, each relaxed, atoms and cell together. These energies come from a learned interatomic potential, not from DFT, and are for static structures at zero pressure.

Framework F1 was taken from state S2. In its cell of 48 atoms, Zn and Ag share sites, which gives 5005 arrangements. With the shared sites taken as alike it has space group P1, and 3 symmetry operations map the cell on itself. Symmetry leaves 1675 distinct ones, and all were relaxed. In 823 the atoms left the framework as they relaxed.

The mean cell, in Å and degrees: a 8.323, b 8.351, c 9.797, α 114.2, β 88.1, γ 85.7
Its other atoms, in fractional coordinates:
As 0.241 0.005 0.214
As 0.329 0.682 0.739
As 0.564 0.338 0.883
As 0.666 0.008 0.400
As 0.899 0.672 0.542
As 0.007 0.359 0.073
O 0.390 0.995 0.091
O 0.487 0.445 0.296
O 0.639 0.819 0.259
O 0.203 0.713 0.881
O 0.657 0.163 0.335
O 0.519 0.680 0.777
O 0.590 0.166 0.926
O 0.380 0.340 0.823
O 0.247 0.187 0.367
O 0.713 0.334 0.763
O 0.793 0.815 0.979
O 0.984 0.175 0.928
O 0.535 0.050 0.543
O 0.007 0.519 0.014
O 0.854 0.996 0.443
O 0.924 0.494 0.578
O 0.718 0.672 0.478
O 0.556 0.529 0.034
O 0.054 0.669 0.428
O 0.134 0.118 0.622
O 0.312 0.493 0.595
O 0.865 0.397 0.203
O 0.303 0.842 0.681
O 0.193 0.348 0.123
O 0.261 0.825 0.250
O 0.057 0.014 0.156
O 0.885 0.856 0.699
The shared sites:
1 0.636 0.584 0.259
2 0.598 0.907 0.710
3 0.542 0.195 0.148
4 0.579 0.783 0.016
5 0.256 0.104 0.834
6 0.947 0.945 0.933
7 0.937 0.237 0.379
8 0.863 0.550 0.808
9 0.908 0.139 0.688
10 0.588 0.438 0.497
11 0.309 0.249 0.598
12 0.264 0.586 0.043
13 0.179 0.875 0.473
14 0.249 0.457 0.358
15 0.920 0.788 0.163

Each line gives the elements on the shared sites in that order, the space group before relaxing if it isn't P1, the number of arrangements that symmetry makes the same as this one, the relaxed volume in Å³/atom, and the energy in meV per atom above the lowest state of Zn3Ag2As2O9 that the search found. These are the 100 lowest of the 1675, in no order.

Zn Zn Zn Zn Ag Zn Ag Ag Zn Ag Zn Ag Ag Zn Zn, ×3, 12.23, +28.9, left the framework
Zn Ag Ag Zn Ag Zn Zn Ag Zn Zn Ag Zn Zn Ag Zn, ×3, 13.51, +33.4, left the framework
Zn Ag Zn Ag Zn Zn Ag Zn Zn Ag Zn Ag Ag Zn Zn, ×3, 12.83, +31.8
Zn Zn Ag Zn Ag Zn Ag Zn Zn Ag Zn Ag Ag Zn Zn, ×3, 12.38, +31.0
Zn Zn Zn Zn Zn Zn Ag Ag Ag Ag Zn Ag Zn Zn Ag, ×3, 12.58, +33.6
Zn Ag Zn Zn Ag Ag Zn Zn Zn Zn Zn Ag Ag Zn Ag, ×3, 13.18, +33.1, left the framework
Zn Ag Zn Zn Zn Ag Zn Ag Zn Zn Zn Ag Ag Zn Ag, ×3, 13.13, +32.9, left the framework
Zn Ag Ag Ag Zn Zn Ag Zn Zn Zn Zn Ag Ag Zn Zn, ×3, 13.26, +28.7
Zn Ag Ag Ag Ag Ag Zn Zn Zn Zn Zn Ag Zn Zn Zn, ×3, 13.17, +27.3, left the framework
Zn Ag Zn Zn Ag Zn Ag Zn Zn Ag Zn Ag Zn Zn Ag, ×1, 12.32, +3.9
Zn Zn Zn Zn Ag Ag Zn Ag Zn Zn Zn Ag Ag Ag Zn, ×3, 13.11, +30.8, left the framework
Zn Ag Zn Ag Ag Zn Zn Zn Zn Zn Ag Ag Ag Zn Zn, ×3, 12.90, +24.4, left the framework
Zn Ag Ag Zn Ag Zn Ag Ag Zn Zn Zn Zn Zn Ag Zn, ×3, 13.22, +30.2
Zn Ag Ag Zn Ag Zn Ag Zn Zn Ag Zn Zn Zn Ag Zn, ×3, 13.04, +30.4, left the framework
Ag Ag Ag Zn Ag Zn Ag Zn Zn Zn Zn Zn Zn Zn Ag, ×3, 12.44, +31.7
Zn Ag Zn Zn Zn Zn Ag Ag Ag Zn Zn Ag Ag Zn Zn, ×3, 13.53, +27.7
Zn Ag Zn Zn Ag Zn Zn Zn Zn Ag Zn Ag Ag Zn Ag, ×3, 12.21, +23.9
Ag Ag Zn Zn Zn Ag Ag Zn Zn Zn Ag Ag Zn Zn Zn, ×1, 12.97, +22.4, left the framework
Zn Zn Zn Ag Zn Zn Ag Ag Ag Ag Zn Zn Zn Zn Ag, ×3, 12.91, +27.4
Zn Zn Zn Ag Zn Zn Ag Zn Zn Zn Zn Ag Ag Ag Ag, ×3, 13.16, +23.4, left the framework
Zn Zn Ag Zn Zn Ag Ag Ag Zn Zn Zn Ag Ag Zn Zn, ×3, 13.30, +29.7, left the framework
Zn Zn Zn Ag Zn Zn Zn Ag Zn Ag Zn Ag Ag Zn Ag, ×3, 13.34, +29.8, left the framework
Zn Ag Ag Ag Ag Ag Zn Zn Ag Zn Zn Zn Zn Zn Zn, ×3, 13.50, +32.5, left the framework
Zn Ag Zn Zn Zn Zn Zn Ag Zn Ag Zn Ag Ag Zn Ag, ×3, 12.53, +26.7
Zn Ag Zn Zn Zn Zn Ag Zn Ag Ag Zn Ag Zn Zn Ag, ×3, 12.57, +23.1
Zn Ag Zn Zn Zn Ag Ag Ag Zn Zn Ag Ag Zn Zn Zn, ×3, 13.44, +30.7
Zn Zn Zn Zn Ag Ag Zn Ag Zn Zn Zn Ag Ag Zn Ag, ×3, 12.88, +22.3, left the framework
Zn Ag Ag Zn Zn Zn Ag Ag Zn Zn Zn Ag Ag Zn Zn, ×1, 13.25, +19.6
Zn Zn Zn Zn Zn Ag Zn Ag Zn Ag Zn Ag Ag Zn Ag, ×3, 12.94, +32.3, left the framework
Zn Zn Ag Ag Zn Zn Ag Zn Ag Zn Zn Ag Zn Zn Ag, ×3, 13.32, +24.8, left the framework
Zn Ag Zn Zn Ag Zn Ag Zn Zn Ag Zn Ag Ag Zn Zn, ×3, 12.29, +18.3
Zn Ag Zn Zn Zn Zn Zn Ag Ag Zn Zn Ag Ag Zn Ag, ×3, 13.03, +32.7, left the framework
Zn Ag Zn Zn Zn Ag Zn Ag Zn Zn Ag Ag Ag Zn Zn, ×3, 13.42, +24.7, left the framework
Ag Ag Ag Zn Zn Zn Ag Ag Zn Zn Zn Zn Zn Ag Zn, ×3, 13.28, +28.9
Zn Ag Zn Zn Ag Zn Ag Ag Zn Zn Zn Ag Ag Zn Zn, ×3, 12.74, +28.8
Zn Ag Zn Ag Ag Zn Zn Zn Zn Ag Ag Zn Ag Zn Zn, ×3, 12.85, +31.1, left the framework
Ag Zn Ag Ag Zn Zn Zn Zn Zn Zn Zn Ag Ag Zn Ag, ×3, 13.25, +32.2, left the framework
Zn Ag Zn Zn Zn Zn Ag Ag Zn Ag Zn Ag Ag Zn Zn, ×3, 12.81, +23.5
Ag Ag Ag Zn Ag Zn Ag Zn Zn Zn Zn Zn Zn Ag Zn, ×3, 13.60, +24.6, left the framework
Zn Ag Zn Zn Zn Zn Ag Ag Zn Ag Ag Ag Zn Zn Zn, ×3, 13.00, +29.4
Zn Ag Zn Ag Ag Zn Zn Zn Zn Zn Zn Ag Ag Zn Ag, ×3, 12.33, +33.4
Zn Ag Zn Ag Zn Zn Ag Zn Ag Zn Zn Ag Ag Zn Zn, ×3, 13.54, +32.7, left the framework
Zn Ag Ag Zn Zn Ag Ag Zn Zn Zn Zn Ag Ag Zn Zn, ×3, 13.32, +31.4
Zn Zn Ag Ag Ag Ag Zn Ag Ag Zn Zn Zn Zn Zn Zn, ×3, 13.16, +31.9, left the framework
Zn Zn Ag Ag Ag Zn Zn Zn Zn Zn Ag Ag Ag Zn Zn, ×3, 13.38, +22.9, left the framework
Zn Ag Zn Zn Zn Ag Zn Ag Zn Zn Zn Ag Ag Ag Zn, ×3, 13.32, +31.2
Zn Ag Zn Zn Zn Zn Zn Ag Zn Ag Ag Ag Ag Zn Zn, ×3, 13.04, +33.1, left the framework
Zn Ag Zn Zn Zn Ag Ag Ag Zn Zn Zn Ag Ag Zn Zn, ×3, 13.25, +18.8
Ag Ag Zn Zn Ag Ag Zn Zn Ag Zn Zn Ag Zn Zn Zn, ×3, 13.43, +33.0, left the framework
Zn Ag Zn Ag Zn Zn Ag Zn Zn Ag Zn Ag Zn Zn Ag, ×3, 12.70, +32.0
Zn Zn Ag Zn Ag Ag Zn Zn Ag Zn Zn Ag Ag Zn Zn, ×3, 13.52, +30.0, left the framework
Zn Ag Zn Zn Zn Ag Ag Zn Zn Zn Ag Ag Ag Zn Zn, ×3, 13.37, +30.5
Zn Zn Zn Zn Zn Ag Ag Ag Ag Ag Zn Ag Zn Zn Zn, ×3, 13.27, +30.5
Ag Ag Ag Zn Ag Zn Ag Ag Zn Zn Zn Zn Zn Zn Zn, ×3, 13.05, +29.0
Ag Ag Ag Zn Ag Zn Ag Zn Zn Ag Zn Zn Zn Zn Zn, ×3, 13.17, +28.2, left the framework
Ag Zn Zn Zn Zn Zn Ag Ag Zn Zn Ag Ag Ag Zn Zn, ×3, 13.75, +33.2, left the framework
Zn Ag Ag Zn Ag Zn Ag Zn Zn Zn Zn Zn Zn Ag Ag, ×3, 12.62, +32.6
Zn Zn Zn Zn Zn Ag Ag Ag Zn Zn Zn Ag Ag Zn Ag, ×3, 13.09, +23.9, left the framework
Zn Ag Zn Zn Ag Ag Zn Ag Zn Zn Ag Ag Zn Zn Zn, ×3, 13.42, +20.4, left the framework
Ag Zn Zn Ag Ag Zn Zn Zn Ag Zn Zn Ag Ag Zn Zn, ×3, 13.91, +30.2, left the framework
Zn Ag Ag Zn Zn Zn Zn Ag Zn Ag Zn Ag Ag Zn Zn, ×3, 12.79, +30.2, left the framework
Zn Zn Ag Zn Ag Ag Zn Ag Zn Zn Zn Ag Zn Zn Ag, ×3, 12.83, +27.0, left the framework
Zn Zn Zn Zn Zn Ag Zn Ag Zn Zn Zn Ag Ag Ag Ag, ×3, 12.88, +24.5, left the framework
Zn Ag Ag Ag Ag Ag Zn Zn Zn Zn Zn Zn Ag Zn Zn, ×3, 13.26, +22.7, left the framework
Zn Ag Zn Ag Zn Zn Zn Zn Zn Zn Ag Ag Ag Zn Ag, ×3, 13.52, +33.0, left the framework
Zn Ag Ag Zn Zn Ag Ag Zn Zn Ag Zn Ag Zn Zn Zn, ×3, 13.28, +29.8, left the framework
Zn Zn Zn Zn Ag Ag Zn Ag Ag Zn Ag Ag Zn Zn Zn, ×3, 12.78, +31.9, left the framework
Zn Ag Zn Zn Zn Zn Ag Ag Zn Zn Ag Ag Ag Zn Zn, ×3, 13.45, +24.7
Zn Ag Zn Zn Zn Zn Ag Zn Zn Ag Ag Ag Ag Zn Zn, ×3, 12.84, +25.7
Zn Zn Ag Zn Ag Zn Ag Zn Zn Zn Zn Ag Ag Zn Ag, ×3, 12.52, +29.7
Zn Ag Zn Zn Ag Ag Zn Ag Zn Zn Zn Ag Ag Zn Zn, ×3, 13.24, +9.8, left the framework
Zn Ag Ag Zn Zn Ag Zn Ag Zn Zn Zn Ag Ag Zn Zn, ×3, 13.34, +32.6
Zn Zn Zn Zn Zn Zn Ag Ag Zn Ag Zn Ag Ag Zn Ag, ×3, 12.24, +32.3
Zn Zn Zn Zn Zn Zn Zn Ag Zn Ag Zn Ag Ag Ag Ag, ×3, 12.64, +28.1
Zn Zn Zn Zn Ag Zn Ag Zn Zn Ag Zn Ag Ag Zn Ag, ×3, 12.29, +27.9
Ag Ag Zn Ag Zn Zn Zn Zn Ag Ag Zn Zn Ag Zn Zn, ×3, 13.43, +33.6, left the framework
Zn Ag Zn Zn Ag Ag Ag Zn Zn Ag Zn Ag Zn Zn Zn, ×3, 12.69, +29.2
Zn Ag Ag Zn Ag Ag Zn Zn Zn Zn Zn Ag Ag Zn Zn, ×3, 13.42, +17.6, left the framework
Ag Zn Zn Zn Zn Zn Ag Zn Zn Ag Zn Ag Ag Zn Ag, ×3, 13.00, +32.8, left the framework
Zn Ag Ag Ag Ag Zn Zn Zn Zn Zn Zn Ag Ag Zn Zn, ×3, 12.88, +22.3, left the framework
Zn Ag Zn Zn Ag Ag Zn Ag Zn Zn Zn Ag Zn Zn Ag, ×3, 12.64, +32.1, left the framework
Zn Zn Zn Ag Zn Ag Ag Ag Ag Zn Zn Ag Zn Zn Zn, ×3, 13.95, +31.6
Zn Zn Zn Ag Zn Zn Ag Ag Zn Zn Ag Ag Zn Zn Ag, ×3, 13.39, +30.1, left the framework
Zn Ag Zn Zn Zn Zn Ag Ag Zn Zn Zn Ag Ag Zn Ag, ×3, 12.91, +21.8
Zn Zn Zn Ag Zn Zn Ag Zn Zn Ag Zn Ag Ag Zn Ag, ×3, 12.52, +29.7, left the framework
Zn Zn Zn Zn Zn Zn Ag Ag Ag Ag Ag Zn Ag Zn Zn, ×3, 13.19, +30.7, left the framework
Zn Zn Zn Ag Zn Zn Ag Ag Zn Zn Zn Ag Ag Zn Ag, ×3, 13.37, +15.5, left the framework
Zn Ag Zn Zn Zn Zn Ag Zn Zn Ag Zn Ag Ag Zn Ag, ×3, 12.43, +16.3
Ag Zn Ag Zn Zn Ag Zn Zn Zn Ag Zn Ag Zn Zn Ag, ×3, 13.35, +33.6, left the framework
Zn Zn Ag Ag Zn Zn Ag Zn Ag Zn Zn Zn Ag Zn Ag, ×3, 13.11, +30.4
Zn Ag Zn Zn Ag Zn Ag Zn Zn Zn Zn Ag Ag Zn Ag, ×3, 12.52, +23.8
Zn Zn Ag Zn Ag Ag Zn Ag Zn Zn Zn Ag Ag Zn Zn, ×3, 13.55, +24.5, left the framework
Zn Zn Ag Ag Ag Zn Zn Zn Ag Zn Zn Ag Ag Zn Zn, ×3, 13.75, +27.0, left the framework
Zn Ag Zn Zn Ag Zn Ag Zn Ag Ag Zn Ag Zn Zn Zn, ×3, 12.45, +28.0
Zn Zn Ag Ag Zn Zn Ag Zn Zn Zn Zn Ag Ag Zn Ag, ×3, 13.12, +23.9, left the framework
Zn Zn Zn Zn Zn Ag Ag Zn Ag Zn Zn Ag Ag Zn Ag, ×3, 13.23, +33.5, left the framework
Zn Zn Zn Ag Zn Ag Ag Zn Zn Zn Ag Ag Zn Zn Ag, ×3, 13.32, +32.5, left the framework
Zn Ag Zn Zn Zn Zn Ag Ag Ag Ag Zn Ag Zn Zn Zn, ×3, 12.66, +31.0
Zn Ag Zn Zn Ag Zn Zn Ag Zn Ag Zn Ag Zn Zn Ag, ×3, 12.34, +21.8
Zn Zn Ag Zn Ag Ag Ag Zn Zn Ag Zn Ag Zn Zn Zn, ×3, 13.12, +30.1

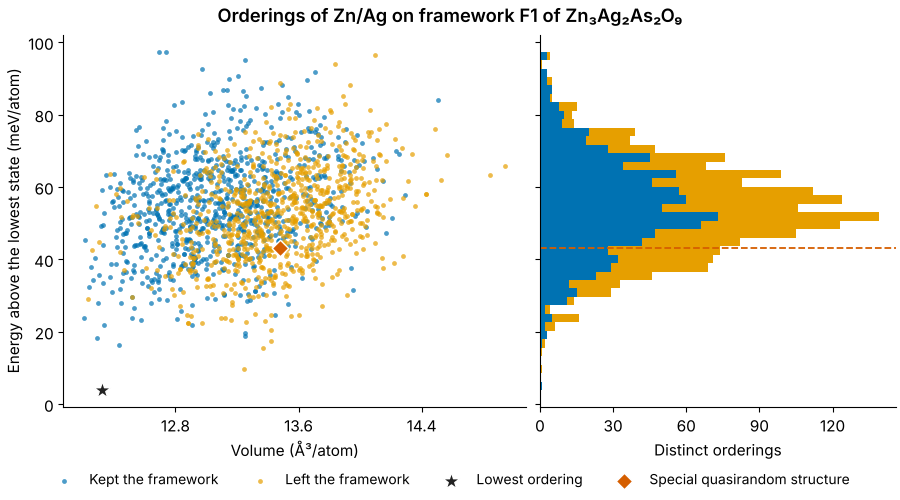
The 1,675 distinct orderings of Zn/Ag in the 48-atom cell of framework F1 lie from +3.9 to +97.4 meV/atom once relaxed. The special quasirandom structure lies at +43.1. The mean over all arrangements is +53.8. In 823 the atoms left the framework.
